# The vibrations of Ba2AuF7

The nominal charges in Ba2AuF7 are Ba +2, Au +3 and F -1. These are the harmonic vibrations of its low states, in a learned interatomic potential.

## S1, at 0.0 meV/atom

Harmonic phonons, in a supercell of 40 atoms: the mean frequency is 6.89 THz and the highest 18.91 THz.
At Γ, in THz: 0.00 0.00 0.00 1.49 1.74 1.76 1.78 2.22 2.23 2.63 2.64 2.67 2.73 2.94 3.01 3.09 3.23 3.61 3.72 3.93 3.98 4.16 4.28 4.60 4.70 4.95 4.97 5.29 5.57 5.94 6.00 6.23 6.79 6.81 6.93 6.97 7.11 7.25 7.55 7.56 7.69 7.69 7.89 7.90 7.95 8.05 8.42 8.64 8.85 9.30 10.43 10.65 16.76 16.78 17.84 17.93 17.95 18.07 18.54 18.91
This small supercell only interpolates most wave vectors, so imaginary modes in it are weak evidence of instability. They came out at q = (0, 0.5, 0.5), 2.28i THz; q = (0, 0.5, 0), 2.06i THz; q = (0, 0.333, 0.333), 1.96i THz; q = (0, 0.333, -0.333), 1.85i THz.
On the mesh, 1.4% of the modes came out below 0.3i THz. Imaginary modes count as real in what follows.
The zero-point energy is 43.0 meV/atom. The vibrational free energy is -7.2 meV/atom at 300 K and -292.6 at 900 K, with entropies of 3.71 and 6.82 k per atom.

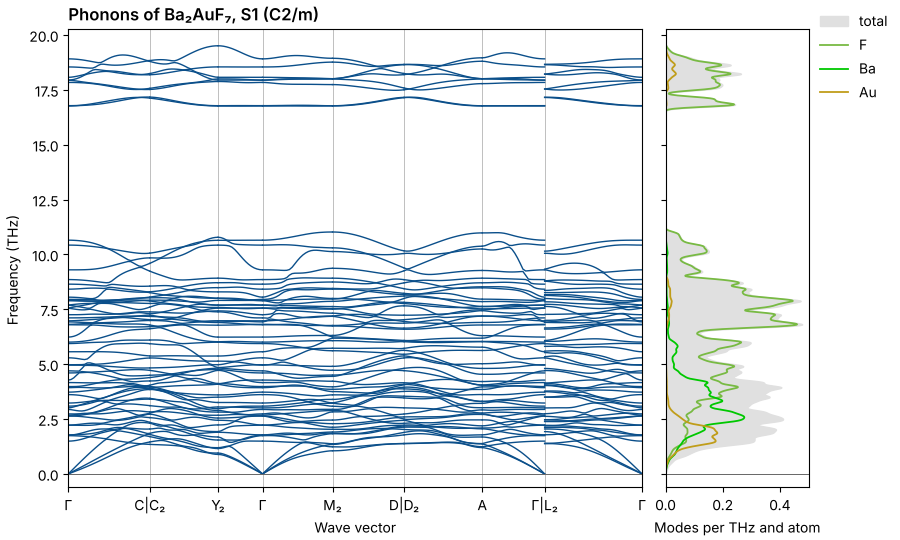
The phonon dispersion of S1, the lowest state, and its density of states by element, from finite displacements in a supercell of 640 atoms in the learned potential, with no splitting of longitudinal and transverse optical modes at Γ. No branch is imaginary. The search's smaller supercell had given 2.28i THz at q = (0, 0.5, 0.5), which this one doesn't bear out. The top tenth of the frequency range, which ends near 19.5 THz, is 89% F by kinetic energy, and the lowest 15% of the modes are 45% Au, 34% Ba and 21% F.

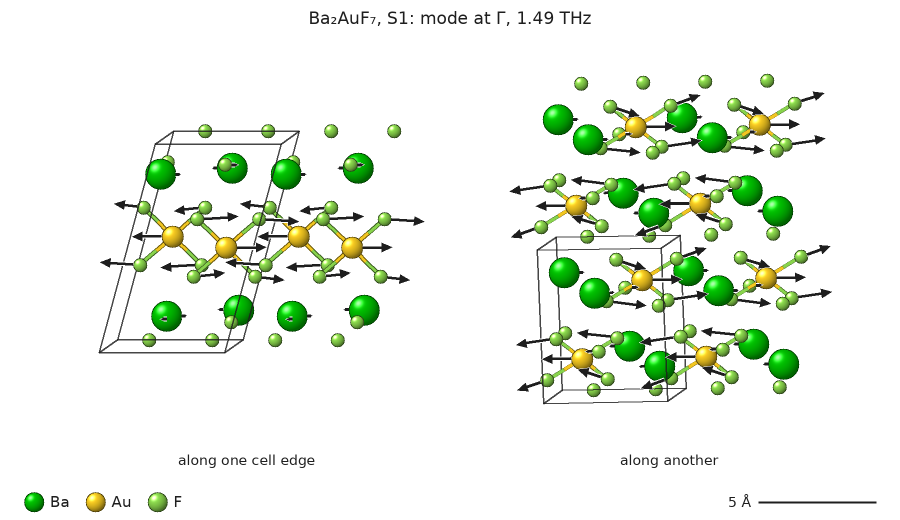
The lowest optical mode at Γ, in S1: 1.49 THz (50 cm⁻¹). By kinetic energy it is 69% Au and 28% F. The arrows give the atoms' displacements, much enlarged and seen along two edges of the cell. Those under 15% of the largest are left out.

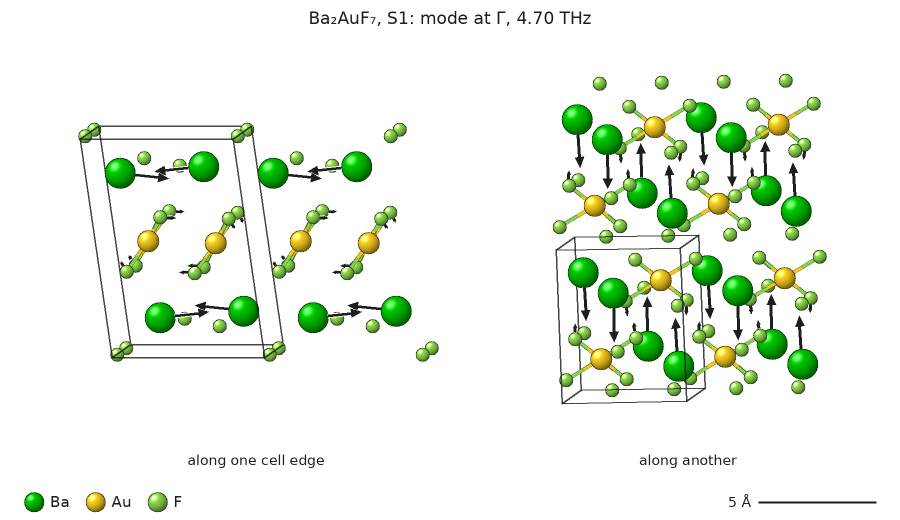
The mode at Γ in which Ba carries most of the motion, in S1: 4.70 THz (157 cm⁻¹). By kinetic energy it is 98% Ba. The arrows give the atoms' displacements, much enlarged and seen along two edges of the cell. Those under 15% of the largest are left out.

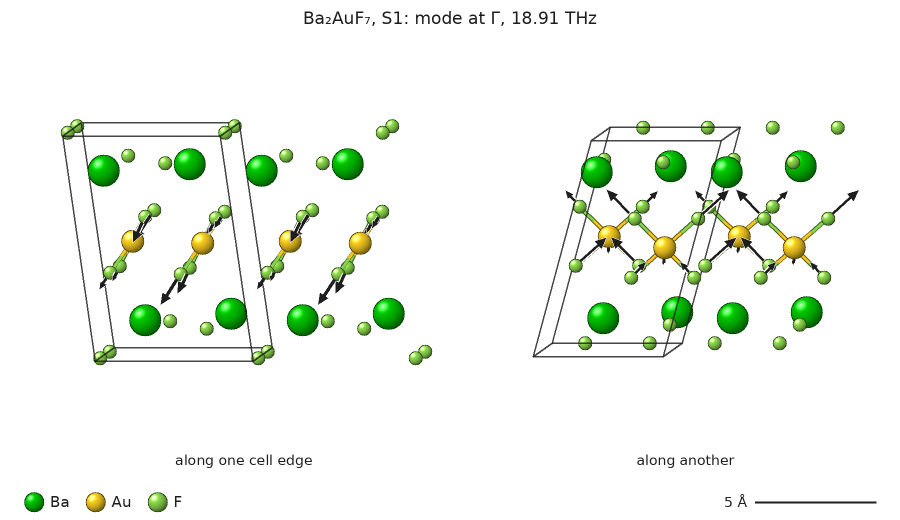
The highest mode at Γ, in S1: 18.91 THz (631 cm⁻¹). By kinetic energy it is 85% F and 15% Au. The arrows give the atoms' displacements, much enlarged and seen along two edges of the cell. Those under 15% of the largest are left out.

## S2, at +0.9 meV/atom

Harmonic phonons, in a supercell of 40 atoms: the mean frequency is 6.92 THz and the highest 18.90 THz.
At Γ, in THz: 0.00 0.00 0.00 1.60 1.79 1.91 1.98 2.15 2.30 2.50 2.55 2.65 2.70 2.74 2.86 3.28 3.41 3.47 3.58 4.02 4.03 4.21 4.25 4.56 4.79 4.87 5.37 5.38 5.38 5.86 5.99 6.24 6.74 6.86 6.96 7.17 7.21 7.26 7.32 7.47 7.88 7.92 7.94 7.97 8.02 8.23 8.27 8.37 8.79 9.38 10.46 10.63 16.48 17.19 17.57 17.82 18.20 18.21 18.22 18.90
This small supercell only interpolates most wave vectors, so imaginary modes in it are weak evidence of instability. They came out at q = (0, 0.5, 0.5), 2.09i THz; q = (0, 0.5, 0), 2.06i THz; q = (0, 0.333, -0.333), 1.72i THz; q = (0, 0.333, 0.333), 1.72i THz.
On the mesh, 0.6% of the modes came out below 0.3i THz. Imaginary modes count as real in what follows.
The zero-point energy is 43.0 meV/atom. The vibrational free energy is -6.7 meV/atom at 300 K and -291.0 at 900 K, with entropies of 3.69 and 6.80 k per atom.

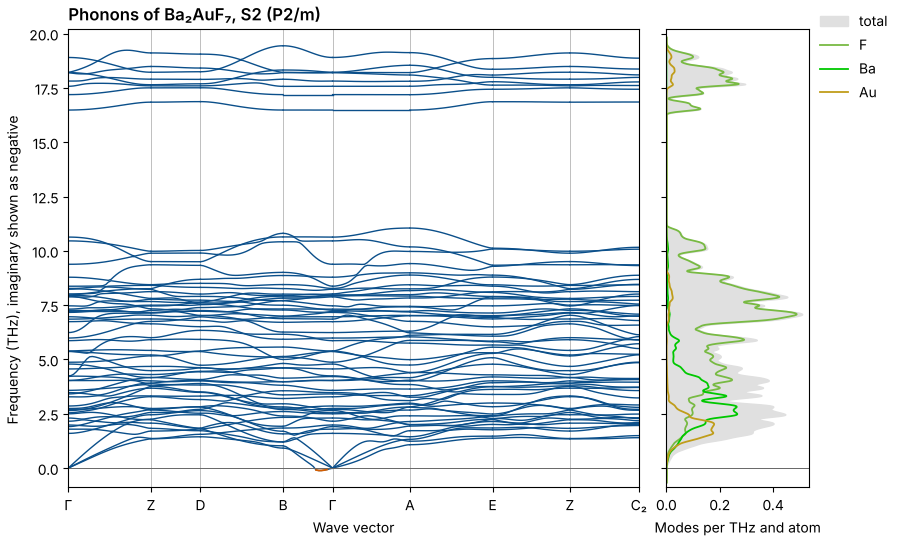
The phonon dispersion of S2, at +0.9 meV/atom, and its density of states by element, from finite displacements in a supercell of 640 atoms in the learned potential, with no splitting of longitudinal and transverse optical modes at Γ. A branch dips to 0.11i THz, but only where it is interpolated: at the wave vectors that the supercell holds, none is imaginary. The search's smaller supercell had given 2.09i THz at q = (0, 0.5, 0.5), which this one doesn't bear out. The top tenth of the frequency range, which ends near 19.4 THz, is 89% F by kinetic energy, and the lowest 15% of the modes are 44% Au, 35% Ba and 21% F.

## S3, at +5.9 meV/atom

Harmonic phonons, in a supercell of 120 atoms: the mean frequency is 6.91 THz and the highest 19.62 THz.
This small supercell only interpolates most wave vectors, so imaginary modes in it are weak evidence of instability. They came out at q = (0, 0.5, 0.5), 2.73i THz (its cell is too large to follow); q = (0, 0.5, 0), 2.69i THz (its cell is too large to follow).
On the mesh, 1.2% of the modes came out below 0.3i THz. Imaginary modes count as real in what follows.
The zero-point energy is 43.0 meV/atom. The vibrational free energy is -7.0 meV/atom at 300 K and -292.0 at 900 K, with entropies of 3.70 and 6.82 k per atom.

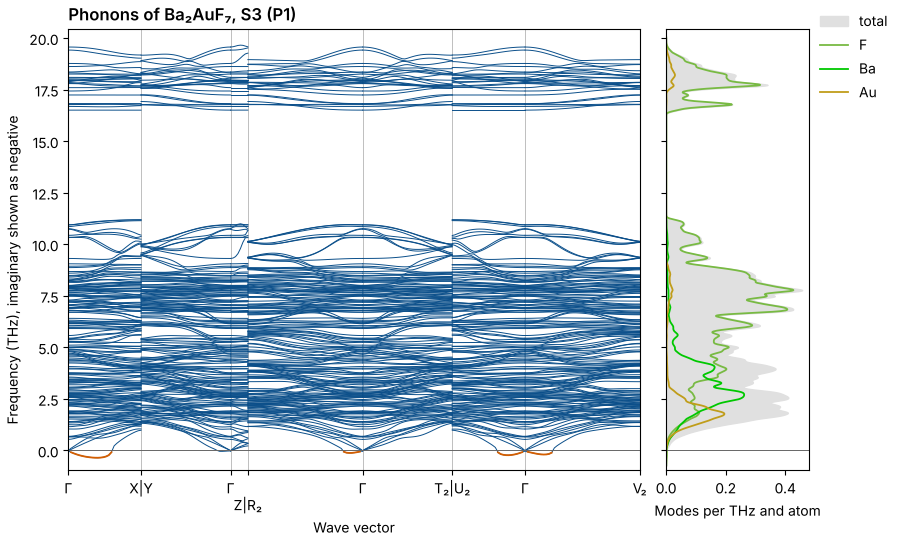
The phonon dispersion of S3, at +5.9 meV/atom, and its density of states by element, from finite displacements in a supercell of 960 atoms in the learned potential, with no splitting of longitudinal and transverse optical modes at Γ. A branch dips to 0.35i THz, but only where it is interpolated: at the wave vectors that the supercell holds, none is imaginary. The search's smaller supercell had given 2.73i THz at q = (0, 0.5, 0.5), which this one doesn't bear out. The top tenth of the frequency range, which ends near 19.6 THz, is 89% F by kinetic energy, and the lowest 15% of the modes are 43% Au, 32% Ba and 26% F.
